# The orderings of Y12ZnSn4 on framework F3

Y12ZnSn4 is treated as an alloy, with no charges. This lists ways in which its elements can be arranged on one framework, each relaxed, atoms and cell together. These energies come from a learned interatomic potential, not from DFT, and are for static structures at zero pressure.

Framework F3 was taken from state S11. In its cell of 34 atoms, Zn and Sn share sites, which gives 45 arrangements. With the shared sites taken as alike it has space group P-1, and 2 symmetry operations map the cell on itself. Symmetry leaves 25 distinct ones, and all were relaxed.

The mean cell, in Å and degrees: a 9.122, b 10.961, c 11.169, α 97.9, β 113.6, γ 100.9
Its other atoms, in fractional coordinates:
Y 0.278 0.008 0.007
Y 0.723 0.990 0.993
Y 0.122 0.176 0.213
Y 0.690 0.197 0.248
Y 0.312 0.802 0.752
Y 0.102 0.466 0.403
Y 0.971 0.181 0.859
Y 0.480 0.197 0.849
Y 0.027 0.819 0.141
Y 0.979 0.764 0.432
Y 0.256 0.040 0.503
Y 0.743 0.961 0.495
Y 0.898 0.533 0.596
Y 0.694 0.513 0.156
Y 0.516 0.612 0.633
Y 0.876 0.823 0.785
Y 0.796 0.486 0.859
Y 0.652 0.224 0.590
Y 0.348 0.777 0.411
Y 0.483 0.386 0.368
Y 0.307 0.488 0.845
Y 0.022 0.237 0.569
Y 0.522 0.803 0.151
Y 0.205 0.515 0.141
The shared sites:
1 0.621 0.664 0.390
2 0.380 0.336 0.612
3 0.892 0.998 0.296
4 0.642 0.694 0.943
5 0.358 0.305 0.057
6 0.587 0.973 0.696
7 0.108 0.002 0.703
8 0.856 0.310 0.067
9 0.145 0.691 0.933
10 0.413 0.028 0.304

Each line gives the elements on the shared sites in that order, the space group before relaxing if it isn't P1, the number of arrangements that symmetry makes the same as this one, the relaxed volume in Å³/atom, and the energy in meV per atom above the lowest state of Y12ZnSn4 that the search found. 

Sn Zn Sn Zn Sn Sn Sn Sn Sn Sn, ×2, 28.71, +23.0
Sn Sn Sn Zn Sn Sn Sn Sn Zn Sn, ×2, 28.79, +34.6
Sn Sn Sn Zn Sn Sn Sn Zn Sn Sn, ×2, 28.77, +35.3
Sn Sn Sn Zn Sn Zn Sn Sn Sn Sn, ×2, 28.70, +30.6
Sn Sn Sn Sn Sn Zn Zn Sn Sn Sn, ×2, 28.64, +27.0
Sn Sn Zn Sn Sn Zn Sn Sn Sn Sn, ×2, 28.65, +28.3
Sn Sn Sn Sn Zn Zn Sn Sn Sn Sn, ×2, 28.70, +28.5
Zn Sn Sn Sn Sn Sn Sn Sn Zn Sn, ×2, 28.71, +25.4
Zn Zn Sn Sn Sn Sn Sn Sn Sn Sn, P-1, ×1, 28.68, +11.0
Zn Sn Sn Sn Sn Sn Sn Zn Sn Sn, ×2, 28.73, +25.7
Sn Sn Zn Sn Sn Sn Sn Sn Zn Sn, ×2, 28.70, +32.3
Sn Sn Zn Sn Sn Sn Sn Zn Sn Sn, ×2, 28.70, +32.5
Sn Sn Sn Sn Sn Zn Sn Zn Sn Sn, ×2, 28.70, +32.6
Zn Sn Zn Sn Sn Sn Sn Sn Sn Sn, ×2, 28.65, +19.8
Sn Sn Sn Sn Sn Zn Sn Sn Zn Sn, ×2, 28.72, +34.0
Sn Zn Sn Sn Sn Zn Sn Sn Sn Sn, ×2, 28.65, +19.4
Sn Sn Sn Sn Sn Sn Sn Zn Zn Sn, P-1, ×1, 28.75, +38.0
Sn Sn Sn Zn Sn Sn Zn Sn Sn Sn, ×2, 28.71, +27.9
Sn Sn Zn Sn Sn Sn Zn Sn Sn Sn, P-1, ×1, 28.64, +26.2
Sn Zn Sn Sn Sn Sn Sn Sn Sn Zn, ×2, 28.66, +21.1
Sn Sn Zn Zn Sn Sn Sn Sn Sn Sn, ×2, 28.71, +29.1
Sn Sn Sn Zn Zn Sn Sn Sn Sn Sn, P-1, ×1, 28.76, +31.3
Zn Sn Sn Sn Sn Sn Zn Sn Sn Sn, ×2, 28.65, +19.4
Sn Sn Sn Sn Sn Zn Sn Sn Sn Zn, P-1, ×1, 28.58, +23.9
Zn Sn Sn Zn Sn Sn Sn Sn Sn Sn, ×2, 28.74, +21.4

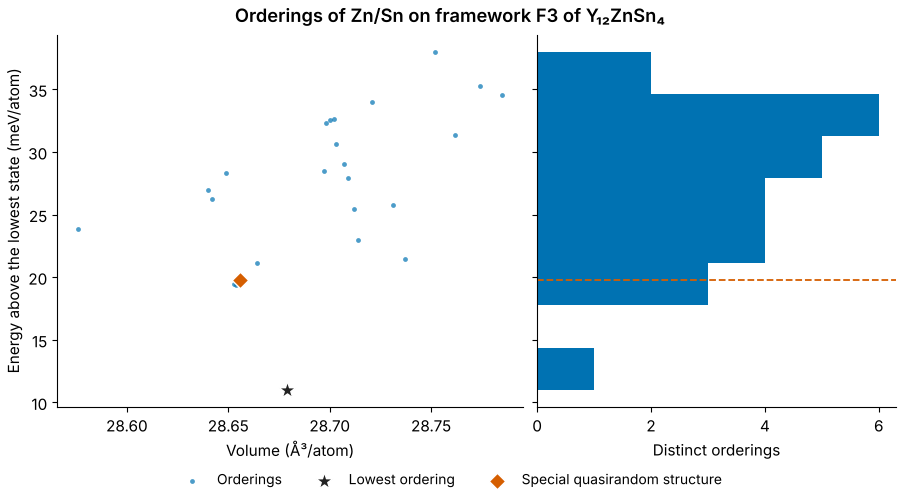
The 25 distinct orderings of Zn/Sn in the 34-atom cell of framework F3 lie from +11.0 to +38.0 meV/atom once relaxed. The special quasirandom structure lies at +19.8. The mean over all arrangements is +27.3.
